# The statistical mechanics of KV12Ag2Au9O36

The nominal charges in KV12Ag2Au9O36 are K +1, V +5, Ag +1, Au +1 and O -2. This works out the orderings within each of its polymorphs, which polymorph is lowest at each temperature, and whether it would split into other compounds. These energies come from a learned interatomic potential, not from DFT, and are for static structures at zero pressure. Heights are in meV per atom above the lowest state that the search found. A structure is given by its space group, its conventional cell in Å and degrees, and one atom of each site, with its Wyckoff position and fractional coordinates. Wave vectors and meshes refer to the primitive cell that was calculated, which isn't always the one printed. An atom's neighbours are those within 1.2 times the distance of its nearest, with each distance scaled by the two atoms' covalent radii, and any within the sum of those radii.

## Exchanges

The energy in eV to exchange two atoms and relax, from the cheapest to the dearest exchange tried:
In S1, in a cell of 60 atoms: K with V, 2.43 to 6.57; K with Ag, 0.00; K with Au, 0.84 to 1.50; V with Ag, 3.13 to 6.36; V with Au, 4.34 to 8.68; Ag with Au, 0.50 to 1.01.
In S2, in a cell of 60 atoms: K with V, 2.51 to 6.14; K with Ag, 0.00; K with Au, 0.92 to 1.25; V with Ag, 2.76 to 6.87; V with Au, 3.67 to 8.45; Ag with Au, 0.84 to 1.05.
In S3, in a cell of 60 atoms: K with V, 3.18 to 5.83; K with Ag, 0.00; K with Au, 0.66 to 0.93; V with Ag, 2.74 to 6.10; V with Au, 1.96 to 7.45; Ag with Au, 0.44 to 0.92.
In S2327, in a cell of 60 atoms: K with V, 1.17 to 4.97; K with Ag, 0.24 to 0.47; K with Au, -0.23 to 0.51; V with Ag, 0.77 to 6.73; V with Au, 0.50 to 5.64; Ag with Au, -0.19 to 0.25.

## Framework F1

Framework F1 was taken from state S1. In its cell of 60 atoms, K, Ag and Au share sites, which gives 660 arrangements. With the shared sites taken as alike it has space group P-1, and 2 symmetry operations map the cell on itself. Symmetry leaves 335 distinct ones, and all were relaxed. In 236 the atoms left the framework as they relaxed.

At 300 K, kT = 0.02585 eV. For F1, the 10 largest terms g exp(−ΔE/kT), with ΔE in eV for the cell of 60 atoms above its lowest ordering, and g the number of arrangements that an ordering stands for:
2 × exp(−0.0008/0.02585) = 1.936
1 × exp(−0.0000/0.02585) = 1
2 × exp(−0.2774/0.02585) = 4.368e-05
1 × exp(−0.2773/0.02585) = 2.194e-05
2 × exp(−0.4925/0.02585) = 1.063e-08
2 × exp(−0.5086/0.02585) = 5.723e-09
2 × exp(−0.5104/0.02585) = 5.338e-09
2 × exp(−0.5293/0.02585) = 2.57e-09
2 × exp(−0.5327/0.02585) = 2.246e-09
2 × exp(−0.5332/0.02585) = 2.21e-09
The other 325 orderings add 1.609e-08.
Z = 2.936, so F = −kT ln Z = -0.0278 eV for the cell, or -0.46 meV/atom. The mean ΔE is 0.0006 eV, so S = ln Z + ⟨ΔE⟩/kT = 1.077 + 0.022 = 1.099 k for the cell, against ln 660 = 6.492 k for a random arrangement.

At 900 K, kT = 0.07756 eV. For F1, the 10 largest terms g exp(−ΔE/kT), with ΔE in eV for the cell of 60 atoms above its lowest ordering, and g the number of arrangements that an ordering stands for:
2 × exp(−0.0008/0.07756) = 1.978
1 × exp(−0.0000/0.07756) = 1
2 × exp(−0.2774/0.07756) = 0.0559
1 × exp(−0.2773/0.07756) = 0.02799
2 × exp(−0.4925/0.07756) = 0.003491
2 × exp(−0.5086/0.07756) = 0.002839
2 × exp(−0.5104/0.07756) = 0.002774
2 × exp(−0.5293/0.07756) = 0.002174
2 × exp(−0.5327/0.07756) = 0.002079
2 × exp(−0.5332/0.07756) = 0.002068
The other 325 orderings add 0.02275.
Z = 3.101, so F = −kT ln Z = -0.0878 eV for the cell, or -1.46 meV/atom. The mean ΔE is 0.0148 eV, so S = ln Z + ⟨ΔE⟩/kT = 1.132 + 0.191 = 1.322 k for the cell, against ln 660 = 6.492 k for a random arrangement.

For F1 against temperature: the mean energy and the free energy of the arrangements (meV/atom above the lowest state, without vibrations), their entropy and heat capacity (k per atom), the lowest ordering's share, and the Warren–Cowley parameters of nearest shared sites (K-Ag, K-Au, Ag-Au), which are negative where unlike neighbours are commoner than by chance. Where the atoms' sizes differ much, that shell can miss the longer bonds, and since the parameters are normalised by the overall composition they can then pass their usual bounds. An ordering's symmetry copies count as arrangements here. A random arrangement's entropy is 0.108 k per atom.
100 K: E 0.0, F -0.1, S 0.018, C 0.000, lowest 36%, α -3.00 0.56 0.56
200 K: E 0.0, F -0.3, S 0.018, C 0.000, lowest 34%, α -3.00 0.56 0.56
300 K: E 0.0, F -0.5, S 0.018, C 0.000, lowest 34%, α -3.00 0.56 0.56
450 K: E 0.0, F -0.7, S 0.018, C 0.001, lowest 34%, α -3.00 0.56 0.56
600 K: E 0.0, F -0.9, S 0.019, C 0.003, lowest 34%, α -2.99 0.55 0.55
750 K: E +0.1, F -1.2, S 0.020, C 0.008, lowest 33%, α -2.96 0.55 0.55
900 K: E +0.2, F -1.5, S 0.022, C 0.016, lowest 32%, α -2.92 0.54 0.53
1050 K: E +0.5, F -1.8, S 0.025, C 0.026, lowest 31%, α -2.83 0.52 0.51; 1.7% has left the framework
1200 K: E +0.9, F -2.1, S 0.029, C 0.038, lowest 29%, α -2.71 0.49 0.48; 3.5% has left the framework
1500 K: E +2.2, F -3.0, S 0.040, C 0.056, lowest 25%, α -2.39 0.41 0.39; 9.3% has left the framework
1800 K: E +3.7, F -4.2, S 0.051, C 0.064, lowest 20%, α -2.03 0.32 0.28; 17% has left the framework

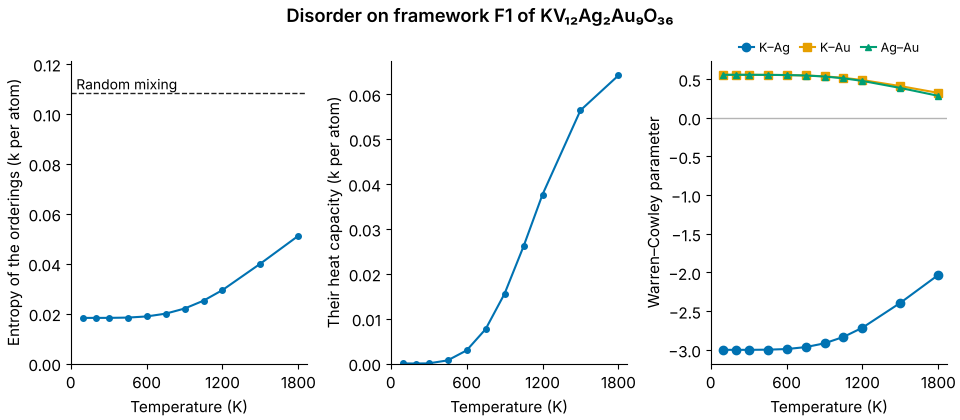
The orderings of framework F1 in equilibrium, without vibrations. Their entropy is 0.018 k per atom at 300 K and 0.022 at 900 K, against 0.108 for random mixing. A negative Warren–Cowley parameter means that unlike neighbours are commoner than by chance.

The lowest ordering of F1:
P-1; a 8.321, b 8.322, c 13.331, α 98.1, β 102.4, γ 98.3
K 1f 0.500 0.000 0.500
V 2i 0.669 0.724 0.838
V 2i 0.998 0.945 0.162
V 2i 0.161 0.233 0.341
V 2i 0.503 0.438 0.658
V 2i 0.340 0.385 0.838
V 2i 0.833 0.897 0.342
Ag 2i 0.161 0.660 0.500
Au 2i 0.402 0.903 0.742
Au 1d 0.500 0.000 0.000
Au 2i 0.914 0.424 0.256
Au 2i 0.164 0.660 0.000
Au 2i 0.760 0.259 0.743
O 2i 0.542 0.864 0.876
O 2i 0.268 0.950 0.609
O 2i 0.489 0.540 0.795
O 2i 0.885 0.998 0.065
O 2i 0.455 0.336 0.935
O 2i 0.843 0.794 0.205
O 2i 0.048 0.378 0.389
O 2i 0.780 0.470 0.122
O 2i 0.980 0.054 0.296
O 2i 0.381 0.501 0.567
O 2i 0.956 0.836 0.433
O 2i 0.358 0.276 0.701
O 2i 0.888 0.208 0.877
O 2i 0.624 0.304 0.610
O 2i 0.816 0.880 0.794
O 2i 0.215 0.323 0.064
O 2i 0.310 0.385 0.296
O 2i 0.721 0.819 0.562
K has 6 O at 2.61–2.68 Å; V has 5 O at 1.58–1.97 Å, not counting any longer bonds; Ag has 6 O at 2.50–2.56 Å; Au has 2 O at 2.00–2.01 Å.
Volume 14.63 Å³/atom. Energy 0.0 meV/atom.

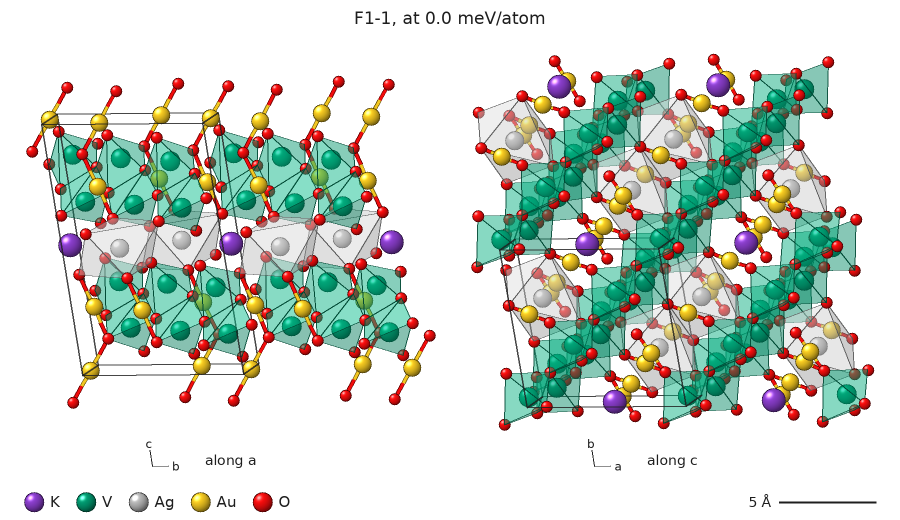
F1-1, at 0.0 meV/atom, seen along a (left) and along c (right), with its conventional cell outlined. Polyhedra are drawn round V and Ag, and the bonds of K are left out.

The special quasirandom structure of F1, relaxed:
P1; a 8.327, b 8.406, c 13.808, α 94.3, β 106.4, γ 98.4
K 0.175 0.597 0.215
V 0.652 0.741 0.836
V 0.010 0.929 0.161
V 0.201 0.190 0.343
V 0.466 0.473 0.659
V 0.315 0.409 0.835
V 0.686 0.589 0.168
V 0.889 0.845 0.345
V 0.127 0.144 0.658
V 0.987 0.075 0.837
V 0.342 0.268 0.167
V 0.542 0.531 0.348
V 0.802 0.806 0.660
Ag 0.547 0.061 0.997
Ag 0.578 0.058 0.472
Au 0.391 0.947 0.748
Au 0.899 0.341 0.249
Au 0.171 0.660 0.505
Au 0.063 0.616 0.749
Au 0.157 0.689 0.986
Au 0.617 0.062 0.249
Au 0.830 0.338 0.504
Au 0.719 0.272 0.756
Au 0.823 0.322 0.001
O 0.537 0.879 0.873
O 0.244 0.015 0.624
O 0.467 0.560 0.793
O 0.855 0.997 0.088
O 0.438 0.339 0.926
O 0.892 0.748 0.211
O 0.062 0.297 0.376
O 0.769 0.426 0.121
O 0.050 0.985 0.307
O 0.342 0.520 0.552
O 0.005 0.805 0.456
O 0.303 0.327 0.698
O 0.211 0.554 0.878
O 0.915 0.674 0.622
O 0.124 0.238 0.791
O 0.574 0.675 0.082
O 0.125 0.022 0.928
O 0.516 0.456 0.206
O 0.765 0.980 0.367
O 0.464 0.138 0.129
O 0.722 0.658 0.310
O 0.998 0.194 0.554
O 0.656 0.474 0.457
O 0.984 0.989 0.702
O 0.874 0.212 0.883
O 0.573 0.331 0.629
O 0.808 0.896 0.797
O 0.215 0.329 0.073
O 0.771 0.681 0.932
O 0.192 0.111 0.205
O 0.447 0.676 0.373
O 0.105 0.816 0.095
O 0.343 0.358 0.302
O 0.682 0.866 0.561
O 0.337 0.152 0.444
O 0.646 0.653 0.699
K has 5 O at 2.58–2.99 Å; V has 5 O at 1.59–1.98 Å, not counting any longer bonds; Ag has 2 or 3 O at 2.19–2.53 Å; Au has 2 O at 1.97–2.03 Å.
Volume 15.17 Å³/atom. Energy +23.9 meV/atom.

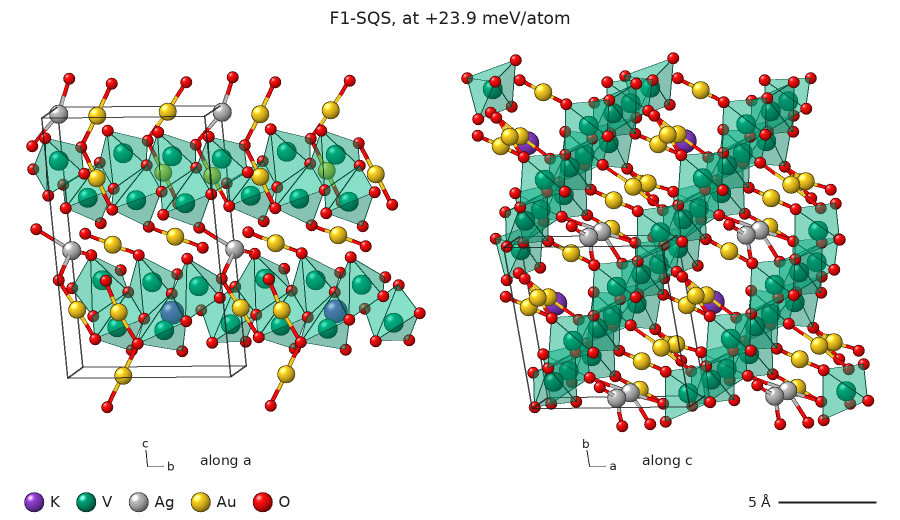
F1-SQS, at +23.9 meV/atom, seen along a (left) and along c (right), with its conventional cell outlined. Polyhedra are drawn round V, and the bonds of K are left out.

## Framework F2

Framework F2 was taken from state S2. In its cell of 60 atoms, K, Ag and Au share sites, which gives 660 arrangements. With the shared sites taken as alike it has space group P-1, and 2 symmetry operations map the cell on itself. Symmetry leaves 335 distinct ones, and all were relaxed. In 183 the atoms left the framework as they relaxed.

At 300 K, kT = 0.02585 eV. For F2, the 10 largest terms g exp(−ΔE/kT), with ΔE in eV for the cell of 60 atoms above its lowest ordering, and g the number of arrangements that an ordering stands for:
2 × exp(−0.0006/0.02585) = 1.954
1 × exp(−0.0000/0.02585) = 1
2 × exp(−0.5403/0.02585) = 1.676e-09
1 × exp(−0.5347/0.02585) = 1.04e-09
2 × exp(−0.8418/0.02585) = 1.443e-14
2 × exp(−0.8420/0.02585) = 1.433e-14
2 × exp(−0.8635/0.02585) = 6.231e-15
2 × exp(−0.8644/0.02585) = 6.031e-15
2 × exp(−0.8646/0.02585) = 5.976e-15
2 × exp(−0.8723/0.02585) = 4.43e-15
The other 325 orderings add 1.465e-14.
Z = 2.954, so F = −kT ln Z = -0.0280 eV for the cell, or -0.47 meV/atom. The mean ΔE is 0.0004 eV, so S = ln Z + ⟨ΔE⟩/kT = 1.083 + 0.015 = 1.099 k for the cell, against ln 660 = 6.492 k for a random arrangement.

At 900 K, kT = 0.07756 eV. For F2, the 10 largest terms g exp(−ΔE/kT), with ΔE in eV for the cell of 60 atoms above its lowest ordering, and g the number of arrangements that an ordering stands for:
2 × exp(−0.0006/0.07756) = 1.985
1 × exp(−0.0000/0.07756) = 1
2 × exp(−0.5403/0.07756) = 0.001886
1 × exp(−0.5347/0.07756) = 0.001013
2 × exp(−0.8418/0.07756) = 3.865e-05
2 × exp(−0.8420/0.07756) = 3.856e-05
2 × exp(−0.8635/0.07756) = 2.921e-05
2 × exp(−0.8644/0.07756) = 2.89e-05
2 × exp(−0.8646/0.07756) = 2.881e-05
2 × exp(−0.8723/0.07756) = 2.607e-05
The other 325 orderings add 0.0001699.
Z = 2.988, so F = −kT ln Z = -0.0849 eV for the cell, or -1.41 meV/atom. The mean ΔE is 0.0010 eV, so S = ln Z + ⟨ΔE⟩/kT = 1.095 + 0.013 = 1.108 k for the cell, against ln 660 = 6.492 k for a random arrangement.

For F2 against temperature: the mean energy and the free energy of the arrangements (meV/atom above the lowest state, without vibrations), their entropy and heat capacity (k per atom), the lowest ordering's share, and the Warren–Cowley parameters of nearest shared sites (K-Ag, K-Au, Ag-Au), which are negative where unlike neighbours are commoner than by chance. Where the atoms' sizes differ much, that shell can miss the longer bonds, and since the parameters are normalised by the overall composition they can then pass their usual bounds. An ordering's symmetry copies count as arrangements here. A random arrangement's entropy is 0.108 k per atom.
100 K: E +1.3, F +1.1, S 0.018, C 0.000, lowest 35%, α -2.27 -0.46 -0.46
200 K: E +1.3, F +1.0, S 0.018, C 0.000, lowest 34%, α -2.27 -0.46 -0.46
300 K: E +1.3, F +0.8, S 0.018, C 0.000, lowest 34%, α -2.27 -0.46 -0.46
450 K: E +1.3, F +0.6, S 0.018, C 0.000, lowest 34%, α -2.27 -0.46 -0.46
600 K: E +1.3, F +0.3, S 0.018, C 0.000, lowest 34%, α -2.27 -0.46 -0.46
750 K: E +1.3, F +0.1, S 0.018, C 0.000, lowest 34%, α -2.27 -0.45 -0.45
900 K: E +1.3, F -0.2, S 0.018, C 0.001, lowest 33%, α -2.27 -0.45 -0.45
1050 K: E +1.3, F -0.4, S 0.019, C 0.003, lowest 33%, α -2.27 -0.45 -0.45
1200 K: E +1.4, F -0.6, S 0.019, C 0.006, lowest 33%, α -2.27 -0.45 -0.45
1500 K: E +1.6, F -1.2, S 0.022, C 0.017, lowest 32%, α -2.25 -0.43 -0.43; 1.8% has left the framework
1800 K: E +2.3, F -1.8, S 0.027, C 0.038, lowest 31%, α -2.19 -0.41 -0.40; 4.1% has left the framework

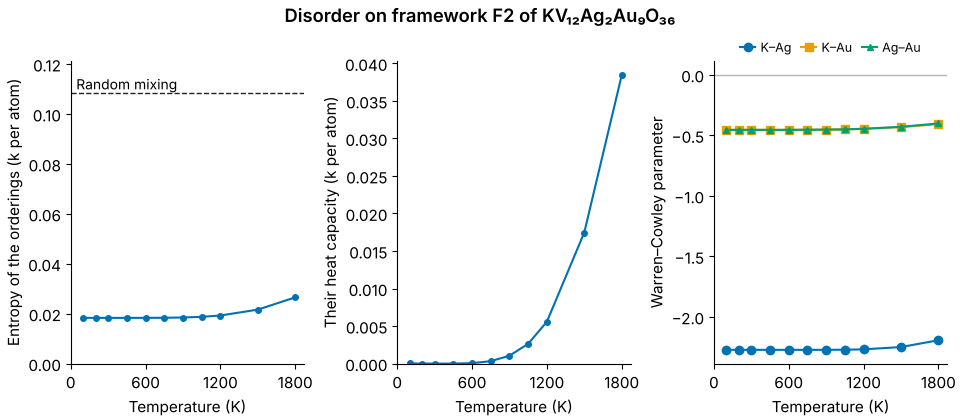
The orderings of framework F2 in equilibrium, without vibrations. Their entropy is 0.018 k per atom at 300 K and 0.018 at 900 K, against 0.108 for random mixing. A negative Warren–Cowley parameter means that unlike neighbours are commoner than by chance.

The lowest ordering of F2:
P-1; a 8.338, b 8.341, c 13.413, α 94.5, β 106.3, γ 97.8
K 1g 0.000 0.500 0.500
V 2i 0.882 0.846 0.841
V 2i 0.312 0.417 0.340
V 2i 0.544 0.517 0.842
V 2i 0.789 0.816 0.158
V 2i 0.978 0.080 0.340
V 2i 0.358 0.249 0.661
Ag 2i 0.340 0.838 0.500
Au 2i 0.613 0.043 0.734
Au 2i 0.828 0.334 0.000
Au 2i 0.069 0.632 0.266
Au 2i 0.287 0.726 0.732
Au 1d 0.500 0.000 0.000
O 2i 0.761 0.981 0.864
O 2i 0.460 0.111 0.606
O 2i 0.714 0.656 0.805
O 2i 0.001 0.192 0.044
O 2i 0.658 0.479 0.958
O 2i 0.954 0.010 0.196
O 2i 0.222 0.565 0.395
O 2i 0.916 0.686 0.136
O 2i 0.121 0.245 0.298
O 2i 0.554 0.659 0.573
O 2i 0.112 0.005 0.427
O 2i 0.541 0.426 0.705
O 2i 0.428 0.659 0.862
O 2i 0.133 0.793 0.604
O 2i 0.373 0.330 0.805
O 2i 0.672 0.857 0.044
O 2i 0.791 0.904 0.296
O 2i 0.229 0.318 0.569
K has 6 O at 2.61–2.65 Å; V has 5 O at 1.60–1.96 Å, not counting any longer bonds; Ag has 6 O at 2.50–2.53 Å; Au has 2 O at 1.98–2.01 Å.
Volume 14.67 Å³/atom. Energy +1.3 meV/atom.

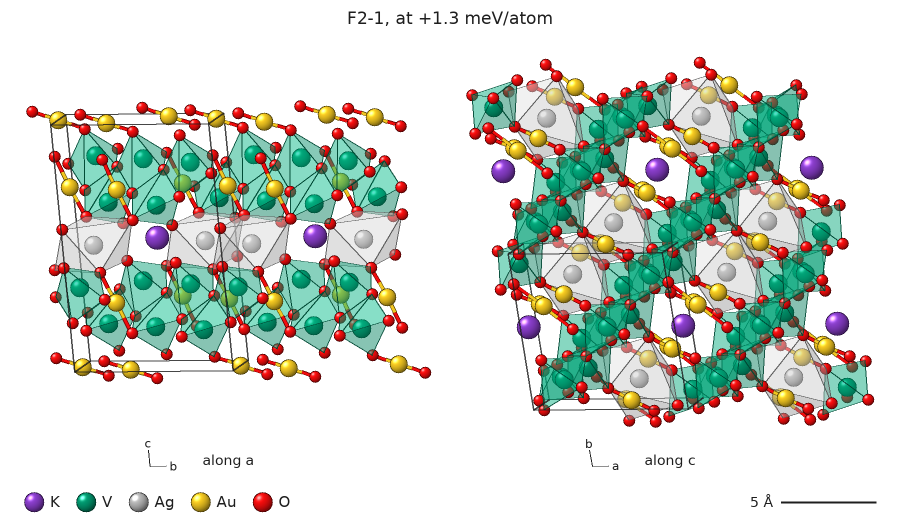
F2-1, at +1.3 meV/atom, seen along a (left) and along c (right), with its conventional cell outlined. Polyhedra are drawn round V and Ag, and the bonds of K are left out.

The special quasirandom structure of F2, relaxed:
P1; a 7.725, b 9.420, c 13.304, α 93.7, β 106.0, γ 101.2
K 0.931 0.251 0.627
V 0.915 0.839 0.846
V 0.093 0.162 0.155
V 0.264 0.414 0.332
V 0.744 0.584 0.666
V 0.591 0.510 0.849
V 0.767 0.833 0.160
V 0.930 0.088 0.338
V 0.423 0.257 0.675
V 0.244 0.178 0.848
V 0.444 0.494 0.161
V 0.602 0.750 0.337
V 0.075 0.922 0.669
Ag 0.719 0.278 0.028
Ag 0.501 0.137 0.439
Au 0.640 0.028 0.732
Au 0.031 0.638 0.266
Au 0.331 0.836 0.498
Au 0.333 0.719 0.732
Au 0.487 0.002 0.007
Au 0.693 0.292 0.283
Au 0.003 0.522 0.490
Au 0.191 0.674 0.005
Au 0.333 0.943 0.259
O 0.760 0.938 0.856
O 0.531 0.141 0.616
O 0.766 0.649 0.813
O 0.969 0.184 0.040
O 0.701 0.497 0.970
O 0.919 0.022 0.195
O 0.144 0.529 0.383
O 0.918 0.735 0.145
O 0.067 0.250 0.289
O 0.577 0.634 0.588
O 0.094 0.047 0.426
O 0.628 0.419 0.718
O 0.437 0.615 0.851
O 0.211 0.826 0.614
O 0.435 0.316 0.818
O 0.637 0.852 0.042
O 0.354 0.161 0.976
O 0.609 0.679 0.200
O 0.811 0.187 0.401
O 0.595 0.387 0.157
O 0.743 0.910 0.296
O 0.278 0.319 0.588
O 0.747 0.706 0.432
O 0.250 0.104 0.709
O 0.092 0.274 0.844
O 0.867 0.507 0.597
O 0.090 0.984 0.813
O 0.335 0.521 0.041
O 0.037 0.820 0.968
O 0.266 0.347 0.193
O 0.456 0.848 0.383
O 0.230 0.046 0.140
O 0.416 0.572 0.292
O 0.919 0.969 0.580
O 0.410 0.359 0.422
O 0.933 0.765 0.711
K has 7 O at 2.59–3.04 Å; V has 5 O at 1.58–2.01 Å, not counting any longer bonds; Ag has 3 or 4 O at 2.24–2.71 Å (uncounted ones from 2.70); Au has 2 O at 1.97–2.03 Å.
Volume 15.10 Å³/atom. Energy +27.3 meV/atom.

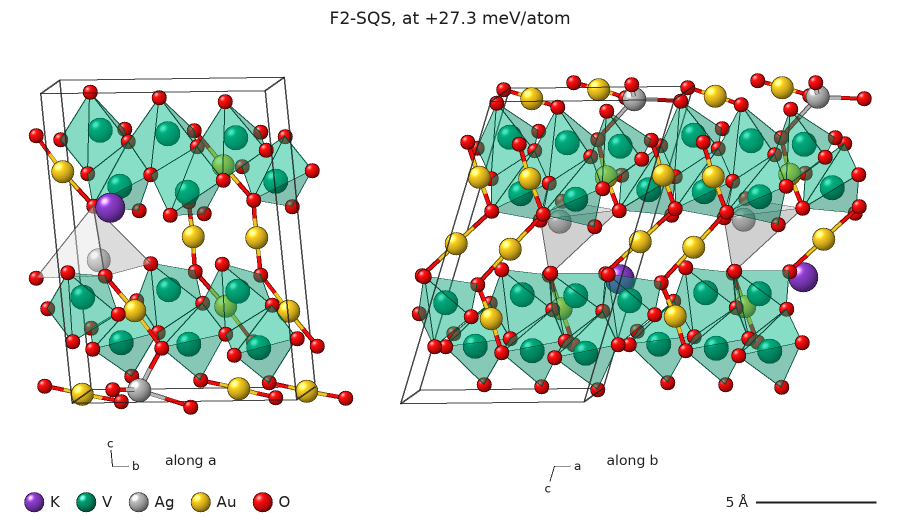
F2-SQS, at +27.3 meV/atom, seen along a (left) and along b (right), with its conventional cell outlined. Polyhedra are drawn round V and Ag where four to nine neighbours enclose it, and the bonds of K are left out.

## Framework F3

Framework F3 was taken from state S3. In its cell of 60 atoms, K, Ag and Au share sites, which gives 660 arrangements. With the shared sites taken as alike it has space group P1, and 1 symmetry operations map the cell on itself. Symmetry leaves 660 distinct ones, and all were relaxed. In 96 the atoms left the framework as they relaxed.

At 300 K, kT = 0.02585 eV. For F3, the 10 largest terms g exp(−ΔE/kT), with ΔE in eV for the cell of 60 atoms above its lowest ordering, and g the number of arrangements that an ordering stands for:
1 × exp(−0.0000/0.02585) = 1
1 × exp(−0.0005/0.02585) = 0.9793
1 × exp(−0.0007/0.02585) = 0.9748
1 × exp(−0.0008/0.02585) = 0.968
1 × exp(−0.0008/0.02585) = 0.968
1 × exp(−0.0014/0.02585) = 0.9458
1 × exp(−0.4372/0.02585) = 4.529e-08
1 × exp(−0.4375/0.02585) = 4.477e-08
1 × exp(−0.4375/0.02585) = 4.477e-08
1 × exp(−0.4554/0.02585) = 2.237e-08
The other 650 orderings add 1.553e-07.
Z = 5.836, so F = −kT ln Z = -0.0456 eV for the cell, or -0.76 meV/atom. The mean ΔE is 0.0007 eV, so S = ln Z + ⟨ΔE⟩/kT = 1.764 + 0.028 = 1.792 k for the cell, against ln 660 = 6.492 k for a random arrangement.

At 900 K, kT = 0.07756 eV. For F3, the 10 largest terms g exp(−ΔE/kT), with ΔE in eV for the cell of 60 atoms above its lowest ordering, and g the number of arrangements that an ordering stands for:
1 × exp(−0.0000/0.07756) = 1
1 × exp(−0.0005/0.07756) = 0.9931
1 × exp(−0.0007/0.07756) = 0.9915
1 × exp(−0.0008/0.07756) = 0.9892
1 × exp(−0.0008/0.07756) = 0.9892
1 × exp(−0.0014/0.07756) = 0.9816
1 × exp(−0.4372/0.07756) = 0.003565
1 × exp(−0.4375/0.07756) = 0.003551
1 × exp(−0.4375/0.07756) = 0.003551
1 × exp(−0.4554/0.07756) = 0.002818
The other 650 orderings add 0.0585.
Z = 6.017, so F = −kT ln Z = -0.1392 eV for the cell, or -2.32 meV/atom. The mean ΔE is 0.0070 eV, so S = ln Z + ⟨ΔE⟩/kT = 1.795 + 0.090 = 1.885 k for the cell, against ln 660 = 6.492 k for a random arrangement.

For F3 against temperature: the mean energy and the free energy of the arrangements (meV/atom above the lowest state, without vibrations), their entropy and heat capacity (k per atom), the lowest ordering's share, and the Warren–Cowley parameters of nearest shared sites (K-Ag, K-Au, Ag-Au), which are negative where unlike neighbours are commoner than by chance. Where the atoms' sizes differ much, that shell can miss the longer bonds, and since the parameters are normalised by the overall composition they can then pass their usual bounds. An ordering's symmetry copies count as arrangements here. A random arrangement's entropy is 0.108 k per atom.
100 K: E +2.4, F +2.1, S 0.030, C 0.000, lowest 18%, α -2.00 0.23 0.22; 50% has left the framework
200 K: E +2.4, F +1.8, S 0.030, C 0.000, lowest 17%, α -2.00 0.23 0.22; 50% has left the framework
300 K: E +2.4, F +1.6, S 0.030, C 0.000, lowest 17%, α -2.00 0.22 0.22; 50% has left the framework
450 K: E +2.4, F +1.2, S 0.030, C 0.000, lowest 17%, α -2.00 0.22 0.22; 50% has left the framework
600 K: E +2.4, F +0.8, S 0.030, C 0.001, lowest 17%, α -2.00 0.22 0.22; 50% has left the framework
750 K: E +2.4, F +0.4, S 0.030, C 0.003, lowest 17%, α -2.00 0.22 0.22; 50% has left the framework
900 K: E +2.5, F 0.0, S 0.031, C 0.009, lowest 17%, α -1.98 0.22 0.22; 49% has left the framework
1050 K: E +2.6, F -0.4, S 0.034, C 0.019, lowest 16%, α -1.96 0.21 0.21; 48% has left the framework
1200 K: E +3.0, F -0.8, S 0.037, C 0.033, lowest 16%, α -1.91 0.20 0.20; 47% has left the framework
1500 K: E +4.2, F -1.9, S 0.047, C 0.060, lowest 14%, α -1.75 0.17 0.16; 41% has left the framework
1800 K: E +5.9, F -3.3, S 0.060, C 0.073, lowest 11%, α -1.52 0.12 0.11; 34% has left the framework

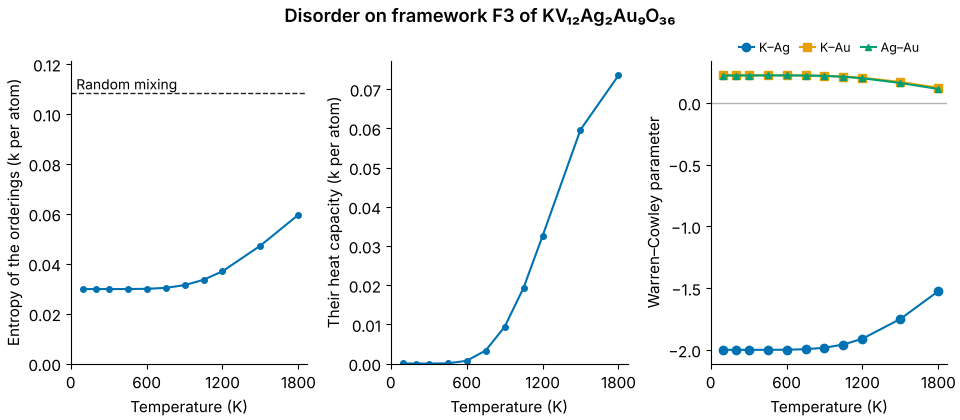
The orderings of framework F3 in equilibrium, without vibrations. Their entropy is 0.030 k per atom at 300 K and 0.031 at 900 K, against 0.108 for random mixing. A negative Warren–Cowley parameter means that unlike neighbours are commoner than by chance; up to 50% of the weight is on orderings that left the framework.

The lowest ordering of F3:
P1; a 7.475, b 9.746, c 13.019, α 102.8, β 96.7, γ 103.3
K 0.971 0.497 0.236
V 0.541 0.854 0.525
V 0.622 0.821 0.034
V 0.113 0.788 0.458
V 0.005 0.845 0.967
V 0.202 0.523 0.523
V 0.293 0.489 0.038
V 0.775 0.450 0.457
V 0.668 0.512 0.963
V 0.876 0.188 0.523
V 0.960 0.153 0.040
V 0.451 0.114 0.452
V 0.340 0.182 0.972
Ag 0.305 0.834 0.231
Ag 0.633 0.158 0.233
Au 0.517 0.985 0.755
Au 0.480 0.512 0.253
Au 0.182 0.145 0.743
Au 0.184 0.649 0.751
Au 0.135 0.155 0.251
Au 0.850 0.816 0.742
Au 0.848 0.311 0.750
Au 0.808 0.842 0.253
Au 0.507 0.472 0.737
O 0.638 0.763 0.443
O 0.471 0.860 0.957
O 0.028 0.880 0.547
O 0.144 0.815 0.057
O 0.649 0.869 0.657
O 0.287 0.578 0.170
O 0.010 0.782 0.331
O 0.373 0.099 0.842
O 0.344 0.915 0.447
O 0.776 0.705 0.957
O 0.315 0.719 0.527
O 0.846 0.956 0.032
O 0.291 0.433 0.435
O 0.138 0.522 0.958
O 0.681 0.534 0.545
O 0.815 0.485 0.049
O 0.312 0.531 0.653
O 0.930 0.215 0.172
O 0.669 0.437 0.329
O 0.043 0.767 0.838
O 0.002 0.587 0.451
O 0.443 0.373 0.963
O 0.979 0.386 0.527
O 0.514 0.626 0.031
O 0.975 0.100 0.440
O 0.810 0.193 0.961
O 0.360 0.206 0.537
O 0.487 0.157 0.061
O 0.985 0.199 0.655
O 0.606 0.897 0.168
O 0.345 0.095 0.321
O 0.700 0.425 0.834
O 0.677 0.245 0.443
O 0.116 0.041 0.966
O 0.652 0.051 0.525
O 0.185 0.295 0.043
K has 6 O at 2.54–2.71 Å; V has 5 O at 1.58–1.99 Å, not counting any longer bonds; Ag has 6 O at 2.38–2.72 Å; Au has 2 O at 1.99–2.01 Å.
Volume 14.77 Å³/atom. Energy +2.4 meV/atom.

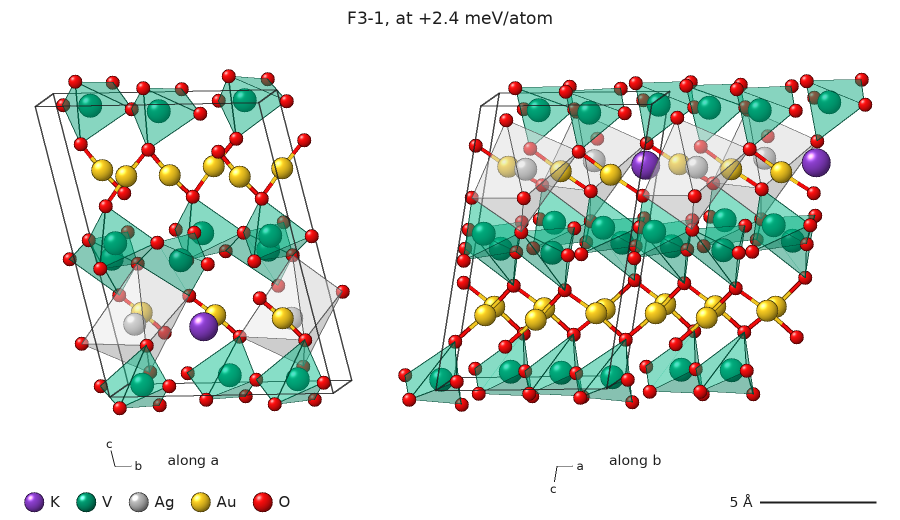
F3-1, at +2.4 meV/atom, seen along a (left) and along b (right), with its conventional cell outlined. Polyhedra are drawn round V and Ag, and the bonds of K are left out.

The special quasirandom structure of F3, relaxed:
P1; a 7.514, b 9.606, c 13.510, α 105.1, β 100.0, γ 102.6
K 0.744 0.886 0.697
V 0.016 0.678 0.533
V 0.375 0.189 0.032
V 0.376 0.687 0.450
V 0.943 0.119 0.964
V 0.333 0.011 0.527
V 0.712 0.534 0.045
V 0.701 0.023 0.454
V 0.286 0.458 0.976
V 0.682 0.340 0.531
V 0.043 0.857 0.030
V 0.040 0.358 0.453
V 0.618 0.783 0.961
Ag 0.601 0.231 0.804
Ag 0.348 0.763 0.222
Au 0.230 0.746 0.750
Au 0.763 0.751 0.254
Au 0.916 0.412 0.243
Au 0.560 0.571 0.744
Au 0.094 0.089 0.241
Au 0.921 0.433 0.759
Au 0.427 0.394 0.252
Au 0.594 0.071 0.236
Au 0.246 0.273 0.742
O 0.855 0.703 0.451
O 0.471 0.108 0.946
O 0.536 0.664 0.534
O 0.861 0.201 0.058
O 0.005 0.767 0.660
O 0.827 0.563 0.179
O 0.375 0.588 0.324
O 0.472 0.733 0.830
O 0.157 0.555 0.459
O 0.175 0.264 0.974
O 0.242 0.817 0.532
O 0.156 0.041 0.013
O 0.178 0.031 0.440
O 0.799 0.429 0.966
O 0.851 0.987 0.535
O 0.207 0.557 0.063
O 0.329 0.114 0.652
O 0.159 0.903 0.162
O 0.709 0.947 0.319
O 0.826 0.125 0.849
O 0.473 0.883 0.441
O 0.506 0.588 0.970
O 0.573 0.144 0.535
O 0.490 0.396 0.045
O 0.520 0.366 0.452
O 0.128 0.742 0.958
O 0.197 0.321 0.529
O 0.532 0.888 0.039
O 0.681 0.430 0.665
O 0.483 0.205 0.165
O 0.030 0.277 0.317
O 0.163 0.428 0.843
O 0.817 0.218 0.455
O 0.832 0.907 0.945
O 0.904 0.478 0.533
O 0.818 0.728 0.039
K has 4 O at 2.52–2.78 Å; V has 5 O at 1.58–2.05 Å, not counting any longer bonds; Ag has 3 or 5 O at 2.23–2.78 Å (uncounted ones from 2.71); Au has 2 O at 1.98–2.07 Å.
Volume 14.85 Å³/atom. Energy +26.8 meV/atom.

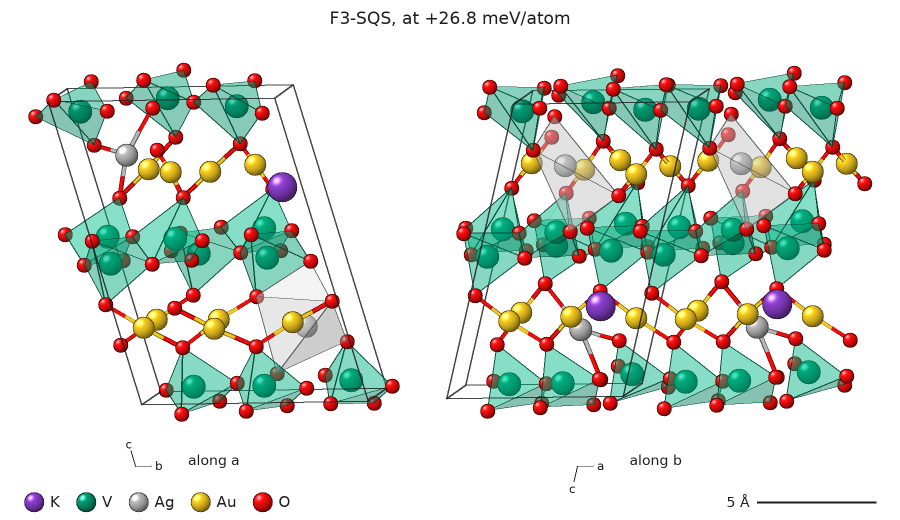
F3-SQS, at +26.8 meV/atom, seen along a (left) and along b (right), with its conventional cell outlined. Polyhedra are drawn round V and Ag where four to nine neighbours enclose it, and the bonds of K are left out.

## Framework F4

Framework F4 was taken from state S2327. In its cell of 60 atoms, K, Ag and Au share sites, which gives 660 arrangements. With the shared sites taken as alike it has space group P1, and 1 symmetry operations map the cell on itself. Symmetry leaves 660 distinct ones, and all were relaxed. In 246 the atoms left the framework as they relaxed.

At 300 K, kT = 0.02585 eV. For F4, the 10 largest terms g exp(−ΔE/kT), with ΔE in eV for the cell of 60 atoms above its lowest ordering, and g the number of arrangements that an ordering stands for:
1 × exp(−0.0000/0.02585) = 1
1 × exp(−0.0412/0.02585) = 0.203
1 × exp(−0.0710/0.02585) = 0.06406
1 × exp(−0.1077/0.02585) = 0.01551
1 × exp(−0.1163/0.02585) = 0.01113
1 × exp(−0.1207/0.02585) = 0.009375
1 × exp(−0.1364/0.02585) = 0.005104
1 × exp(−0.1501/0.02585) = 0.003014
1 × exp(−0.1816/0.02585) = 0.000889
1 × exp(−0.1842/0.02585) = 0.0008046
The other 650 orderings add 0.003374.
Z = 1.316, so F = −kT ln Z = -0.0071 eV for the cell, or -0.12 meV/atom. The mean ΔE is 0.0146 eV, so S = ln Z + ⟨ΔE⟩/kT = 0.275 + 0.565 = 0.839 k for the cell, against ln 660 = 6.492 k for a random arrangement.

At 900 K, kT = 0.07756 eV. For F4, the 10 largest terms g exp(−ΔE/kT), with ΔE in eV for the cell of 60 atoms above its lowest ordering, and g the number of arrangements that an ordering stands for:
1 × exp(−0.0000/0.07756) = 1
1 × exp(−0.0412/0.07756) = 0.5877
1 × exp(−0.0710/0.07756) = 0.4001
1 × exp(−0.1077/0.07756) = 0.2494
1 × exp(−0.1163/0.07756) = 0.2233
1 × exp(−0.1207/0.07756) = 0.2109
1 × exp(−0.1364/0.07756) = 0.1722
1 × exp(−0.1501/0.07756) = 0.1444
1 × exp(−0.1816/0.07756) = 0.09616
1 × exp(−0.1842/0.07756) = 0.09301
The other 650 orderings add 1.771.
Z = 4.948, so F = −kT ln Z = -0.1240 eV for the cell, or -2.07 meV/atom. The mean ΔE is 0.1488 eV, so S = ln Z + ⟨ΔE⟩/kT = 1.599 + 1.919 = 3.518 k for the cell, against ln 660 = 6.492 k for a random arrangement.

For F4 against temperature: the mean energy and the free energy of the arrangements (meV/atom above the lowest state, without vibrations), their entropy and heat capacity (k per atom), the lowest ordering's share, and the Warren–Cowley parameters of nearest shared sites (K-Ag, K-Au, Ag-Au), which are negative where unlike neighbours are commoner than by chance. Where the atoms' sizes differ much, that shell can miss the longer bonds, and since the parameters are normalised by the overall composition they can then pass their usual bounds. An ordering's symmetry copies count as arrangements here. A random arrangement's entropy is 0.108 k per atom.
100 K: E +65.8, F +65.8, S 0.001, C 0.003, lowest 99%, α -5.00 1.00 0.33; 100% has left the framework
200 K: E +65.9, F +65.8, S 0.007, C 0.014, lowest 90%, α -4.99 1.00 0.34; 98% has left the framework
300 K: E +66.1, F +65.7, S 0.014, C 0.023, lowest 76%, α -4.88 0.97 0.35; 94% has left the framework
450 K: E +66.5, F +65.5, S 0.026, C 0.038, lowest 56%, α -4.50 0.89 0.38; 84% has left the framework
600 K: E +67.0, F +65.0, S 0.038, C 0.047, lowest 40%, α -4.01 0.78 0.41; 74% has left the framework
750 K: E +67.7, F +64.5, S 0.049, C 0.050, lowest 28%, α -3.58 0.69 0.41; 66% has left the framework
900 K: E +68.3, F +63.8, S 0.059, C 0.050, lowest 20%, α -3.24 0.61 0.40; 60% has left the framework
1050 K: E +69.0, F +63.0, S 0.066, C 0.048, lowest 15%, α -2.96 0.55 0.38; 55% has left the framework
1200 K: E +69.6, F +62.1, S 0.072, C 0.045, lowest 11%, α -2.72 0.49 0.35; 52% has left the framework
1500 K: E +70.7, F +60.1, S 0.082, C 0.039, lowest 6.8%, α -2.32 0.40 0.29; 48% has left the framework
1800 K: E +71.6, F +57.9, S 0.088, C 0.032, lowest 4.6%, α -2.00 0.33 0.23; 45% has left the framework

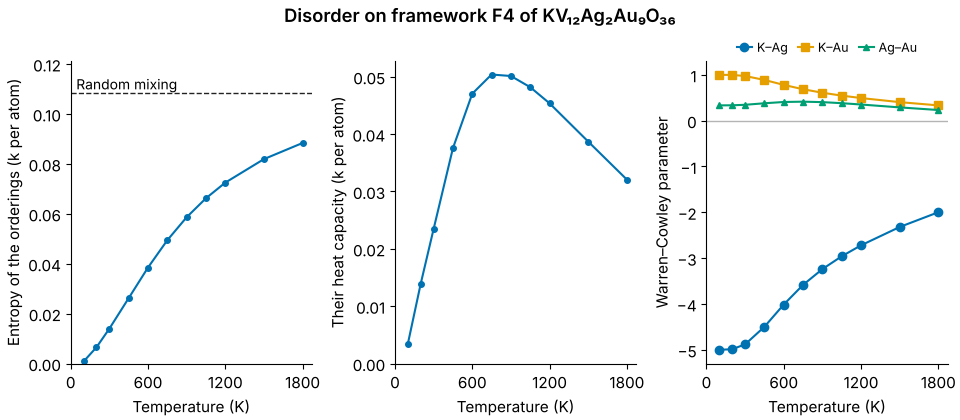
The orderings of framework F4 in equilibrium, without vibrations. Their entropy is 0.014 k per atom at 300 K and 0.059 at 900 K, against 0.108 for random mixing. A negative Warren–Cowley parameter means that unlike neighbours are commoner than by chance; up to 100% of the weight is on orderings that left the framework.

The lowest ordering of F4:
P1; a 6.436, b 9.060, c 16.316, α 101.6, β 90.7, γ 100.0
K 0.404 0.973 0.299
V 0.760 0.173 0.168
V 0.789 0.218 0.800
V 0.442 0.635 0.136
V 0.715 0.222 0.512
V 0.206 0.752 0.826
V 0.261 0.232 0.153
V 0.296 0.227 0.794
V 0.719 0.778 0.804
V 0.957 0.692 0.121
V 0.216 0.234 0.502
V 0.105 0.741 0.463
V 0.607 0.736 0.464
Ag 0.917 0.997 0.339
Ag 0.908 0.964 0.638
Au 0.507 0.436 0.946
Au 0.594 0.524 0.622
Au 0.336 0.915 0.633
Au 0.080 0.502 0.630
Au 0.593 0.973 0.958
Au 0.555 0.408 0.314
Au 0.995 0.388 0.961
Au 0.110 0.017 0.952
Au 0.041 0.427 0.304
O 0.115 0.830 0.385
O 0.710 0.707 0.177
O 0.713 0.100 0.066
O 0.753 0.031 0.762
O 0.483 0.854 0.844
O 0.866 0.770 0.516
O 0.629 0.821 0.385
O 0.545 0.254 0.856
O 0.803 0.300 0.721
O 0.071 0.554 0.419
O 0.158 0.072 0.533
O 0.232 0.738 0.171
O 0.960 0.795 0.052
O 0.242 0.180 0.049
O 0.008 0.306 0.186
O 0.546 0.269 0.200
O 0.368 0.781 0.520
O 0.195 0.076 0.188
O 0.268 0.042 0.742
O 0.056 0.258 0.851
O 0.553 0.548 0.424
O 0.210 0.189 0.400
O 0.176 0.677 0.723
O 0.454 0.613 0.031
O 0.366 0.465 0.158
O 0.696 0.727 0.697
O 0.691 0.166 0.410
O 0.491 0.321 0.542
O 0.170 0.618 0.877
O 0.994 0.866 0.846
O 0.990 0.329 0.532
O 0.759 0.039 0.222
O 0.326 0.334 0.727
O 0.692 0.067 0.550
O 0.690 0.619 0.833
O 0.930 0.508 0.070
K has 7 O at 2.65–2.77 Å; V has 4 or 5 O at 1.59–2.09 Å, not counting any longer bonds; Ag has 5 O at 2.28–2.69 Å (uncounted ones from 2.75); Au has 2 O at 1.96–2.04 Å.
Volume 15.28 Å³/atom. Energy +65.8 meV/atom.

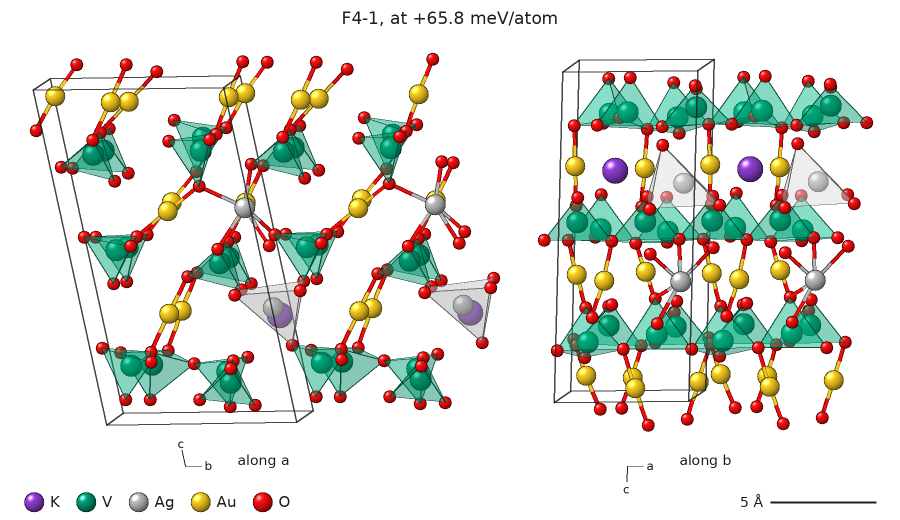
F4-1, at +65.8 meV/atom, seen along a (left) and along b (right), with its conventional cell outlined. Polyhedra are drawn round V and Ag where four to nine neighbours enclose it, and the bonds of K are left out.

The special quasirandom structure of F4, relaxed:
P1; a 6.461, b 8.659, c 16.610, α 104.8, β 91.4, γ 92.7
K 0.468 0.462 0.976
V 0.789 0.218 0.152
V 0.772 0.202 0.795
V 0.328 0.713 0.145
V 0.704 0.223 0.499
V 0.225 0.732 0.834
V 0.296 0.260 0.138
V 0.271 0.194 0.793
V 0.721 0.727 0.831
V 0.832 0.726 0.126
V 0.204 0.225 0.493
V 0.158 0.718 0.465
V 0.657 0.751 0.463
Ag 0.553 0.988 0.294
Ag 0.519 0.943 0.004
Au 0.567 0.494 0.630
Au 0.342 0.882 0.637
Au 0.071 0.490 0.633
Au 0.123 0.985 0.290
Au 0.594 0.441 0.301
Au 0.952 0.398 0.966
Au 0.112 0.020 0.954
Au 0.855 0.887 0.637
Au 0.094 0.414 0.306
O 0.162 0.783 0.384
O 0.597 0.754 0.185
O 0.769 0.145 0.050
O 0.781 0.003 0.752
O 0.488 0.829 0.860
O 0.913 0.776 0.517
O 0.655 0.823 0.383
O 0.523 0.235 0.846
O 0.779 0.288 0.721
O 0.143 0.516 0.428
O 0.196 0.064 0.524
O 0.077 0.790 0.190
O 0.815 0.816 0.053
O 0.266 0.209 0.032
O 0.044 0.324 0.182
O 0.564 0.342 0.178
O 0.411 0.772 0.519
O 0.309 0.089 0.159
O 0.257 0.993 0.752
O 0.031 0.254 0.854
O 0.639 0.550 0.421
O 0.189 0.168 0.388
O 0.187 0.657 0.731
O 0.335 0.747 0.053
O 0.298 0.518 0.128
O 0.697 0.656 0.727
O 0.704 0.177 0.397
O 0.461 0.329 0.526
O 0.224 0.582 0.874
O 0.981 0.833 0.867
O 0.967 0.323 0.531
O 0.773 0.071 0.196
O 0.274 0.276 0.717
O 0.682 0.057 0.527
O 0.709 0.576 0.871
O 0.851 0.530 0.076
K has 7 O at 2.57–2.88 Å; V has 4 O at 1.59–1.90 Å; Ag has 4 O at 2.22–2.47 Å; Au has 2 O at 1.98–2.05 Å.
Volume 14.94 Å³/atom. Energy +73.6 meV/atom.

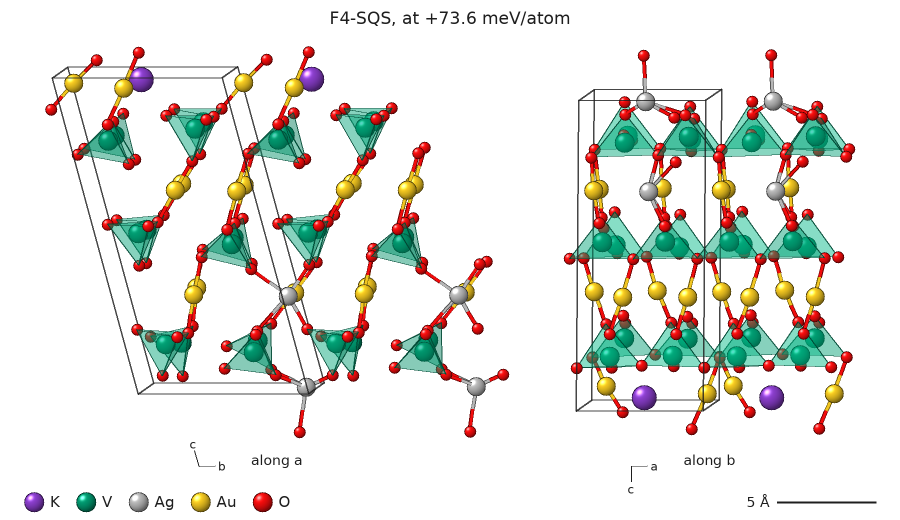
F4-SQS, at +73.6 meV/atom, seen along a (left) and along b (right), with its conventional cell outlined. Polyhedra are drawn round V, and the bonds of K are left out.

## Competing phases

359 phases of these elements were relaxed in the same potential. They are known or predicted structures, some with an element swapped. The lowest mixture of them with the composition KV12Ag2Au9O36, by shares of the atoms, with formation energies in eV per atom:
0.2583 of K2V8O21 (C2), -2.3516
0.1167 of V2O5 (Pmmn), -2.2857
0.4000 of V3AgO8 (P-1), -2.0526
0.1250 of Au2O3 (Fdd2), -0.0250
0.1000 of Au (Fm-3m), 0.0000
The mixture's formation energy is -1.6983 and that of the lowest state of KV12Ag2Au9O36 is -1.6038 eV per atom, so the crystal lies 94.5 meV/atom above the mixture at 0 K, without zero-point energy. At 0 K in this potential, KV12Ag2Au9O36 is unstable against decomposition into K2V8O21, V2O5, V3AgO8, Au2O3 and Au. A competing phase that the list lacks would raise that height.

Other phases, with the space group that each started in, its formation energy in eV per atom and its height in meV per atom above that mixture's plane:
V3AgO8 (P21/m) -2.052, 0
KV3O8 (P21/m) -2.366, +5
V2O5 (P21/m) -2.279, +7
V18Ag7O48 (P1) -2.025, +8
Au (P63/mmc) 0.009, +8
Au (Cmcm) 0.009, +8
V4Ag2O11 (C2/m) -1.948, +9
V12Ag5O32 (Cm) -2.012, +11
V6AgO15 (Cm) -2.194, +15
KV3O8 (Cmcm) -2.351, +20
VO3 (C2/m) -1.978, +27
VAgO3 (Cm) -1.697, +29
KV4O10 (Cmcm) -2.387, +42
O2 (C2/m) 0.000, +42
K3V5O14 (P31m) -2.382, +43
V2O5 (Pnma) -2.242, +44
V4AgO10 (Cm) -2.130, +44
O2 (P41212) 0.003, +44
AgAu8 (I4/mmm) -0.023, +44
VAgO3 (C2/c) -1.681, +45
KV2AgO6 (C2/c) -2.060, +49
VAgO3 (C2/c) -1.677, +49
AgAu7 (Fm-3m) -0.027, +50
V3O7 (C2/c) -2.346, +52
AgAuO2 (P21/c) -0.114, +60
V2AgO6 (P-1) -1.788, +62
V3O7 (I4/mmm) -2.333, +64
AgAu2O4 (I41/a) -0.046, +65
V4Ag3O12 (P1) -1.717, +68
AuO (C2/c) 0.049, +70
AuO (P21/c) 0.049, +70
V3O7 (Pmmn) -2.328, +70
K2V5O13 (I4mm) -2.370, +74
KVO3 (Pbcm) -2.411, +79
Ag3Au13 (Amm2) -0.036, +79
AgAu5 (Cm) -0.022, +79
AgAuO2 (Pmna) -0.094, +80
V2AuO6 (P-1) -1.700, +82
AgAu4 (I4/m) -0.040, +82
Au3O4 (P21/c) 0.061, +85
KVO3 (C2/c) -2.402, +88
V5O12 (P1) -2.262, +90
K2V3O8 (P4bm) -2.439, +90
V4O9 (Pnma) -2.368, +90
KVO3 (Pnma) -2.399, +91
KV3O8 (C2/m) -2.277, +94
AuO (I41/a) 0.075, +96
Ag2Au7 (P-31m) -0.038, +98
AgAu6 (R-3) 0.011, +98
AgAu3 (Pm-3m) -0.052, +101
V3AgO8 (C2/m) -1.952, +101
AgAu3 (I4/mmm) -0.050, +102
KV2O5 (Pmmn) -2.446, +108
V5O12 (P21/c) -2.242, +110
AgAu3 (P63/mmc) -0.043, +110
V5O12 (C2) -2.238, +114
Ag3Au8 (C2/m) -0.051, +115
VAg3O4 (C2/c) -1.117, +120
AgAuO2 (Pmmm) -0.049, +124
V6O13 (P21/c) -2.398, +124
V6O13 (C2/m) -2.395, +126
V6O13 (P21/c) -2.395, +126
KV3O7 (C2/m) -2.456, +127
V4Au2O11 (C2/m) -1.758, +127
Ag3Au7 (C2/m) -0.055, +128
VAg2O4 (Pnma) -1.198, +128
KV4Ag11O16 (Pbca) -1.224, +132
V6O13 (Fmmm) -2.389, +133
Ag2Au5 (C2/c) -0.041, +133
VAg3O4 (I-42m) -1.100, +136
V5O12 (C2) -2.209, +143
AgAu2 (Immm) -0.057, +147
V2Ag2O7 (C2/c) -1.413, +160
KV2O5 (Cmcm) -2.390, +164
V2Ag2O7 (Fdd2) -1.407, +166
Ag3Au5 (Cmmm) -0.062, +167
V2Au2O7 (C2/c) -1.291, +172
V2Ag2O7 (P-1) -1.401, +173
Ag2Au3 (P4/m) -0.063, +181
K5V3O10 (P41212) -2.388, +182
Ag5Au7 (P-1) -0.061, +194
Ag3Au4 (Immm) -0.064, +198
V2Ag3O8 (P-1) -1.183, +199
V2Ag3O8 (P21/c) -1.183, +199
Ag4Au5 (I4/mmm) -0.056, +216
VO2 (P21/c) -2.441, +219
KAu2O4 (I41/a) -0.431, +225
VAg4O4 (I-4) -0.942, +226
VO2 (P42/mnm) -2.433, +227
K4V2O7 (C2/m) -2.366, +234
K3V3O8 (P-3m1) -2.430, +235
AgAu (P4/mmm) -0.070, +236
AgAu (Imma) -0.069, +237
AgAu (R-3m) -0.054, +251
KAuO2 (Pmmm) -0.850, +278
Ag5Au4 (I4/mmm) -0.056, +284
Ag4Au3 (Immm) -0.065, +284
KAuO2 (C2/m) -0.839, +289
KAuO2 (Cmcm) -0.837, +291
V9O17 (P-1) -2.468, +292
V9O17 (P-1) -2.467, +293
KO8 (P1) -0.234, +296
V8O15 (P-1) -2.473, +301
Ag3Au2 (C2/m) -0.062, +304
Ag7Au5 (Pmm2) -0.046, +310
K3V14O28 (I4/m) -2.466, +312
KO8 (Cm) -0.214, +315
V7O13 (P-1) -2.475, +315
Ag5Au3 (I-4m2) -0.059, +322
AgO (P21/c) 0.000, +326
KV4O8 (I4/m) -2.468, +328
AgO (I41/a) 0.003, +329
KO8 (C2) -0.200, +329
V6O11 (P-1) -2.483, +330
V6O11 (P-1) -2.482, +332
Ag6Au5 (C2/m) 0.014, +347
Ag2Au (Immm) -0.060, +348
V5O9 (P-1) -2.494, +352
KAu12 (I4/mmm) 0.012, +353
V5O9 (P-1) -2.494, +353
K2V2O5 (C2/m) -2.397, +365
Ag2O (Pn-3m) -0.055, +366
Ag2O (Cmce) -0.055, +366
AgO (C2/c) 0.040, +366
AgO (Cccm) 0.040, +366
Ag7Au3 (C2/m) -0.055, +373
K3VO4 (Pnma) -2.291, +378
Ag3O4 (P21/c) 0.097, +382
Ag2O (Ibam) -0.036, +385
Ag4O3 (I41/amd) 0.021, +388
V6O11 (Cmcm) -2.424, +389
Ag8Au3 (C2/m) -0.053, +391
Ag5Au2 (C2/c) -0.045, +392
V4O7 (P-1) -2.504, +394
K3VO4 (P213) -2.274, +395
Ag2O3 (Fdd2) 0.132, +402
Ag3Au (I4/mmm) -0.051, +407
Ag4O3 (P4/mmm) 0.040, +407
Ag3Au (Pm-3m) -0.051, +407
K2O9 (P21/c) -0.427, +413
Ag3O (P-31m) -0.056, +413
Ag3Au (P63/mmc) -0.045, +413
KV6O11 (P63/mmc) -2.487, +416
K3VO4 (Pmn21) -2.244, +425
KV4O8 (C2/m) -2.367, +429
KO4 (Immm) -0.486, +433
Ag7Au2 (P-31m) -0.036, +439
Ag4Au (I4/m) -0.042, +447
Ag13Au3 (Amm2) -0.036, +461
K3VO4 (I-42m) -2.208, +461
V3O5 (P21/c) -2.520, +467
V3O5 (C2/c) -2.520, +467
K2Ag2Au15 (R-3m) -0.058, +473
Ag5Au (Cmmm) -0.034, +474
Ag2O (P-3m1) 0.062, +483
KV2O4 (Pmmn) -2.417, +496
Ag13Au2 (P-1) -0.026, +503
Ag7Au (Fm-3m) -0.026, +508
KO3 (I4/mcm) -0.628, +511
Ag8Au (I4/mmm) -0.024, +519
KV2O4 (P-1) -2.388, +525
KO3 (Imm2) -0.613, +526
Ag6Au (R-3m) 0.006, +530
K2VO3 (Cmcm) -2.273, +541
KV2O4 (Pnma) -2.350, +563
KAg6Au6 (Immm) -0.050, +573
KAgO2 (Pmmm) -0.695, +586
KAgO2 (C2/m) -0.686, +595
KAgO2 (P21/c) -0.686, +595
KAgO2 (Cmcm) -0.683, +598
KO2 (Immm) -0.906, +599
KO2 (C2/m) -0.903, +601
KO2 (I4/mmm) -0.903, +601
KO2 (P21/c) -0.894, +610
Ag (Fm-3m) 0.000, +611
Ag (P63/mmc) 0.001, +612
K3Au2O4 (Cmcm) -0.880, +615
Ag (P63/mmc) 0.004, +615
KAu5 (P6/mmm) -0.120, +618
KAg3O2 (Ibam) -0.439, +619
V5O8 (C2/m) -2.442, +620
KAuO (I4/mmm) -0.860, +630
V2O3 (C2/c) -2.523, +660
V2O3 (Ia-3) -2.516, +667
KAg8Au4 (I4/mmm) -0.025, +692
K4Ag3O6 (C2/m) -0.780, +743
V2O3 (C2/m) -2.439, +744
KV10O15 (Cmce) -2.459, +772
K2O3 (I-43d) -1.019, +778
K3AuO3 (P21/c) -1.126, +790
K3Ag2O4 (Cmcm) -0.829, +802
K3AuO3 (P42/mnm) -1.112, +804
K2AuO2 (I4/mmm) -0.976, +813
K2Au7 (R-3m) -0.139, +846
KAgO (I4/mmm) -0.844, +850
KAg2Au3 (P6/mmm) -0.092, +850
KVO2 (P63/mmc) -2.218, +884
KVO2 (R-3m) -2.217, +885
VAu8 (I4/mmm) 0.010, +888
K7Ag3O8 (P1) -0.951, +892
K2Ag5Au5 (Pmmm) -0.059, +934
K4AuO4 (I4/m) -1.052, +935
KAu3 (R-3m) -0.145, +963
KV13O18 (R3) -2.397, +973
KAg12 (I4/mmm) 0.076, +980
K3AgO3 (P21/c) -1.016, +987
KAg3Au2 (P6/mmm) -0.039, +1005
KO (Cmce) -1.216, +1019
KO (Immm) -1.215, +1020
V3O4 (Fd-3m) -2.373, +1034
KO (P-62m) -1.196, +1040
K3AgAu8 (R3m) -0.118, +1041
V3O4 (Pbcm) -2.364, +1043
K3Ag2Au7 (R-3m) -0.139, +1071
K2Ag17 (R-3m) 0.072, +1085
K5AuO4 (P4/n) -1.147, +1085
K3AuO2 (P41212) -1.119, +1110
K3AuO2 (P42/mnm) -1.101, +1127
K3Au7 (Cmmm) -0.127, +1202
K3AgO2 (P212121) -1.056, +1274
KAu2 (P63/mmc) -0.182, +1295
K3AgO2 (Ibam) -1.034, +1297
KAu2 (Fd-3m) -0.178, +1298
KAg5 (P6/mmm) 0.063, +1310
VAu5 (Cmmm) 0.006, +1322
K2AgAu3 (C2/m) -0.128, +1450
K5Au3O2 (Pbam) -0.734, +1489
K2Ag7 (R-3m) 0.069, +1528
VAu4 (I4/m) -0.044, +1535
K2Au3 (Cmce) -0.183, +1589
K2Au3 (Immm) -0.181, +1591
K7Au5O2 (Immm) -0.554, +1666
KAg3 (R-3m) 0.149, +1714
K3Au4 (Cmcm) -0.146, +1752
V9Au31 (P4/m) -0.020, +1757
K2AgAu2 (Immm) -0.113, +1781
K2O (Fm-3m) -1.182, +1785
K2O (Pbca) -1.182, +1785
K2O (Immm) -1.182, +1785
K2Ag3Au (C2/m) 0.011, +1793
VO (Pm-3m) -2.126, +1843
K3Ag7 (Cmmm) 0.129, +1885
K3AuO (Pm-3m) -0.752, +1914
VAu3 (P4/mmm) -0.048, +1926
K5AuO2 (Cmcm) -0.844, +1935
K10Au4O3 (I4/mmm) -0.672, +1941
K8Au2O3 (C2/m) -0.794, +1942
K7Au3O2 (I4/mmm) -0.638, +1953
KAg2 (P63/mmc) 0.081, +1965
VAu3 (P63/mmc) 0.005, +1979
KAg2 (Fd-3m) 0.096, +1980
K3AuO (P63/mmc) -0.684, +1982
K4Au2O (I4/mmm) -0.555, +1982
K2Ag2Au (Immm) -0.004, +2012
K6Au4O (P4/mnc) -0.384, +2036
K12Au3O4 (Im-3m) -0.760, +2047
KAu (P63/mmc) -0.145, +2070
K8Au6O (R-3) -0.289, +2076
KAu (Cmcm) -0.133, +2082
KAu (Pm-3m) -0.113, +2102
K3AgO (Pm-3m) -0.632, +2157
K6AuO2 (C2/m) -0.755, +2207
K7Au2O2 (C2/m) -0.619, +2208
V2Au5 (C2/m) -0.040, +2216
K4AgAu3 (Pmm2) -0.066, +2225
K2Ag3 (Immm) 0.098, +2236
K2Ag3 (Cmce) 0.103, +2241
K7Ag3O2 (Cmmm) -0.499, +2244
K7Au4O (C2/m) -0.328, +2259
K14Au6O3 (P3) -0.442, +2260
K6Au3O (R-3) -0.367, +2295
K6Au5 (Immm) -0.105, +2311
K9Au3O2 (P-3m1) -0.537, +2317
K2AgAu (Cmcm) -0.039, +2329
K5Au4 (P21/c) -0.130, +2330
K5Au4 (C2/m) -0.126, +2335
K12Au5O2 (C2/m) -0.383, +2419
K4Au3 (P-3) -0.108, +2423
K12Au7O (R-3) -0.224, +2436
K3O (P-1) -0.850, +2483
K7Au3O (Cmcm) -0.339, +2483
K5Ag6 (Cmmm) 0.159, +2506
K3O (P63/mcm) -0.826, +2507
K7Au5 (I4mm) -0.076, +2508
K6Ag7 (R-3m) 0.140, +2513
K3Au2 (C2/c) -0.126, +2531
K3Au2 (Immm) -0.117, +2541
K4AgO (Cmcm) -0.512, +2550
VAu2 (Cmcm) -0.082, +2550
VAu2 (I4/mmm) -0.078, +2554
K9Ag3O2 (P-3m1) -0.421, +2564
K12Au6O (R-3) -0.208, +2592
K5Au3 (P4/ncc) -0.113, +2656
KAg (R-3m) 0.138, +2658
K8Au3O (C222) -0.292, +2665
K5AuO (C2/c) -0.503, +2667
K7Au4 (P-6m2) -0.054, +2765
K3AgAu (Pmmn) 0.006, +2786
K6Ag2O (Fm-3m) -0.302, +2791
K5AgAu2 (I4/mcm) -0.039, +2806
K5AgO (C2/c) -0.412, +2846
K2Au (C2/m) -0.088, +2865
K5Ag4 (C2/m) 0.138, +2871
K8Au2O (C2/m) -0.341, +2885
K2Au (I4/mcm) -0.061, +2892
K6AuO (C2/m) -0.427, +2900
K12AgAu5 (Immm) -0.041, +2946
K5Ag2Au (I4/mcm) 0.047, +2968
K6AgAu2 (Immm) -0.015, +3006
K9O2 (P21/m) -0.622, +3010
K3Ag2 (Immm) 0.132, +3034
K7Au3 (P63mc) -0.046, +3054
K4AgAu (C2/c) 0.033, +3088
K8Ag2O (C2/m) -0.238, +3098
K5Au2 (C2/c) -0.060, +3104
K8Au3 (Pm-3m) -0.025, +3196
K2Ag (P-1) 0.095, +3251
K3Au (Cmcm) -0.053, +3269
K6O (P63/m) -0.488, +3314
K13O2 (P-1) -0.443, +3401
K5Ag2 (C2/c) 0.118, +3456
K7O (P-6m2) -0.414, +3467
K4Au (Ibam) -0.027, +3516
K9Au2 (P21/c) -0.017, +3607
K5Au (Pmma) -0.017, +3674
K13Au2 (P-1) -0.005, +3834
K (Fm-3m) 0.000, +4430
K (R-3m) 0.001, +4431
K (P63/mmc) 0.001, +4431
K (Im-3m) 0.003, +4432
V3Au2 (I4/mmm) -0.114, +4623
V2Au (C2/m) -0.077, +5187
V3Au (Pm-3n) -0.119, +5802
V3Au (Cmmm) -0.032, +5890
V3Au (Pm-3m) -0.026, +5896
V8O (P42/mnm) -0.535, +6488
V5Au (Cmmm) -0.067, +6512
V6Au (R-3) -0.066, +6701
V7Au (Pm-3) -0.080, +6829
V7Au (I4/mmm) -0.064, +6845
V8Au (I4/mmm) -0.074, +6944
V15Au (Pmmm) -0.021, +7381
V (Im-3m) 0.000, +7896
V (Fm-3m) 0.234, +8130
V (P63/mmc) 0.262, +8158

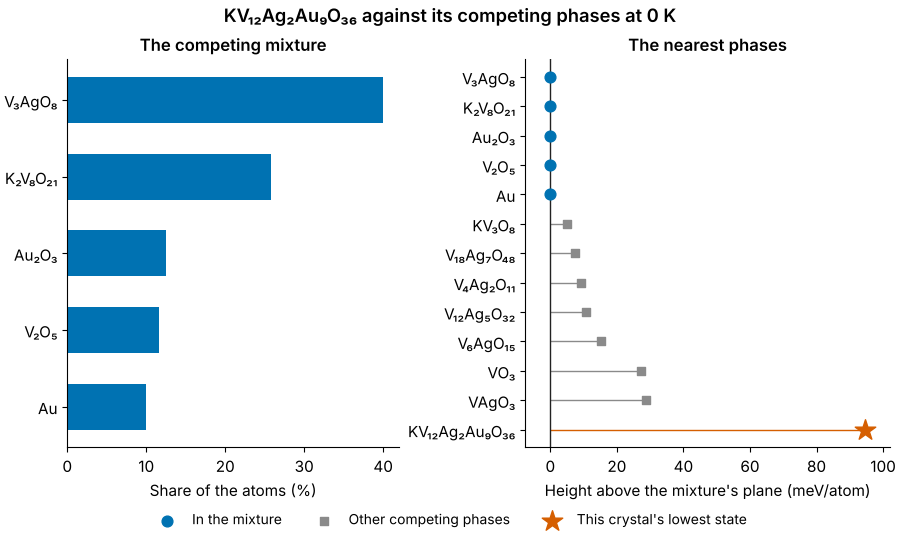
At 0 K the lowest state of KV12Ag2Au9O36 lies 94.5 meV/atom above the lowest mixture of the competing phases that were tried, which by shares of the atoms is 40% V3AgO8, 26% K2V8O21, 12% Au2O3, 12% V2O5 and 10% Au. On the right, the lowest form of each nearby phase is set against a plane through the mixture's energies.

## The polymorphs against temperature

A polymorph is one ordered structure, or one framework with all its orderings, and states of nearly the same structure count as one. Its free energy is its static energy, with the free energy of its own orderings if it has any, plus harmonic vibrations, which for a framework are interpolated between those of up to three orderings. The symmetry copies of a framework's lowest ordering don't count as entropy in it, though some may remain where its symmetry wasn't found. Polymorphs don't mix: at each temperature the crystal takes the one of lowest free energy. The harmonic estimate flatters floppy frameworks, above all when hot, and knows nothing of melting. Orderings are worked out for only a few frameworks at most, so any other polymorph has no entropy of mixing, and its free energy is an upper bound.

The polymorphs in order of free energy at 300 K, with the space group (at a tolerance of its own, so it can differ from the other tables') and the volume in Å³/atom of the lowest state, and the energy in meV per atom above the products: static, and then the free energy at 100, 300, 600 and 900 K:
F1, P-1, 14.63: +94.5; +96.3, +107.0, +123.8, +141.5 (orderings of one framework)
F2, P-1, 14.67: +95.8; +97.6, +107.9, +124.1, +141.5 (orderings of one framework)
F3, P1, 14.77: +96.9; +98.4, +108.7, +124.7, +141.7 (orderings of one framework)
S4, P1, 14.99: +97.7; +99.7, +110.6, +127.5, +145.5
S5, P1, 15.02: +98.1; +99.9, +110.7, +127.5, +145.4
S6, P1, 14.99: +98.2; +100.1, +110.8, +127.6, +145.5
S22, P-1, 14.93: +99.1; +101.0, +111.0, +126.9, +144.0
S297, P1, 15.10: +104.2; +103.0, +111.0, +122.5, +135.0 (soft modes, so its free energy is rough)
S8, P1, 15.03: +98.6; +100.5, +111.1, +127.7, +145.4
S7, P1, 15.06: +98.6; +100.5, +111.2, +127.8, +145.5
S21, P1, 15.04: +99.1; +100.9, +111.2, +127.3, +144.6
S12, P1, 15.03: +98.8; +100.7, +111.2, +127.7, +145.2
S10, P1, 15.06: +98.8; +100.7, +111.3, +127.8, +145.5
S11, P1, 15.03: +98.8; +100.8, +111.5, +128.2, +146.0
S9, P1, 15.04: +98.8; +100.8, +111.6, +128.4, +146.4
S420, P1, 15.48: +105.7; +104.4, +111.9, +122.8, +134.7 (soft modes, so its free energy is rough)
S374, P1, 15.11: +105.2; +104.0, +112.0, +123.6, +136.1 (soft modes, so its free energy is rough)
S401, P1, 14.96: +105.5; +104.4, +112.6, +124.4, +137.2 (soft modes, so its free energy is rough)
S471, P1, 15.36: +106.3; +105.4, +113.5, +125.3, +138.1 (soft modes, so its free energy is rough)
S529, P1, 15.46: +107.0; +105.9, +113.6, +124.8, +137.0 (soft modes, so its free energy is rough)
S498, P1, 15.34: +106.7; +105.7, +113.7, +125.3, +138.0 (soft modes, so its free energy is rough)
S573, P1, 15.34: +107.5; +106.3, +114.0, +125.1, +137.2 (soft modes, so its free energy is rough)
S516, P1, 15.43: +106.9; +106.0, +114.0, +125.7, +138.4 (soft modes, so its free energy is rough)
S522, P1, 15.40: +107.0; +106.1, +114.2, +126.0, +138.8 (soft modes, so its free energy is rough)
S627, C2, 15.73: +108.4; +107.4, +115.2, +126.5, +138.6 (soft modes, so its free energy is rough)
S676, P1, 15.56: +109.1; +108.0, +115.5, +126.5, +138.4 (soft modes, so its free energy is rough)
S764, P1, 15.52: +110.3; +108.7, +116.1, +126.7, +138.0 (soft modes, so its free energy is rough)
S126, P1, 13.41: +102.3; +103.2, +116.8, +137.4, +158.8 (vibrations borrowed from the most alike state)
S1012, P1, 13.51: +112.6; +114.3, +128.2, +149.2, +171.2 (vibrations borrowed from the most alike state)

Would KV12Ag2Au9O36 split into other compounds? At each temperature in K, its lowest polymorph, that polymorph's free energy in meV per atom above the products', so that it splits where this is positive, and the reaction:
0 (static): S1, +94.5; 2 KV12Ag2Au9O36 → K2V8O21 + 2 V2O5 + 4 V3AgO8 + 3 Au2O3 + 12 Au
100: F1, +96.3; 4 KV12Ag2Au9O36 → 4 V2O5 + 2 K2V8O21 + 8 V3AgO8 + 36 Au + 9 O2 (gas)
200: F1, +101.5; 4 KV12Ag2Au9O36 → 4 V2O5 + 2 K2V8O21 + 8 V3AgO8 + 36 Au + 9 O2 (gas)
300: F1, +107.0; 4 KV12Ag2Au9O36 → 4 V2O5 + 2 K2V8O21 + 8 V3AgO8 + 36 Au + 9 O2 (gas)
450: F1, +115.4; 4 KV12Ag2Au9O36 → 4 V2O5 + 2 K2V8O21 + 8 V3AgO8 + 36 Au + 9 O2 (gas)
600: S297, +122.5; 4 KV12Ag2Au9O36 → 4 V2O5 + 2 K2V8O21 + 8 V3AgO8 + 36 Au + 9 O2 (gas)
750: S420, +128.3; 4 KV12Ag2Au9O36 → 6 V2O5 + 4 KV3O8 + 8 V3AgO8 + 36 Au + 9 O2 (gas)
900: S420, +134.7; 12 KV12Ag2Au9O36 → 12 KV3O8 + 2 V12Ag5O32 + 108 Au + 14 V6AgO15 + 31 O2 (gas)

In this potential, at 100, 200, 300, 450 and 600 K KV12Ag2Au9O36 is unstable, and would split into Au, K2V8O21, V2O5, V3AgO8 and O2 gas; at 750 K it is unstable, and would split into Au, KV3O8, V2O5, V3AgO8 and O2 gas; at 900 K it is unstable, and would split into Au, KV3O8, V12Ag5O32, V6AgO15 and O2 gas. The products are the lowest mixture of the competing phases at each temperature, as ordered harmonic solids or ideal gases at 1 bar. There are no liquids, so a temperature at which a gas appears is rough. They form no solid solutions, which flatters a hot crystal. Nothing here says how fast it would split. K2V8O21 had over 1% of imaginary modes in a small supercell, but only in its form at 0 K, which the free energies don't use.

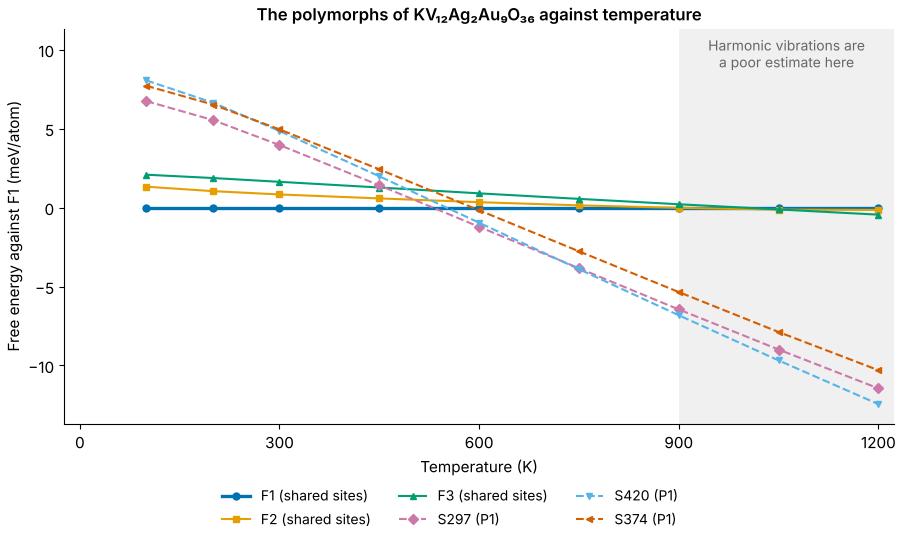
The free energies of the 6 polymorphs that come nearest to the lowest at some temperature up to 900 K, each with harmonic vibrations and any orderings of its own. The lowest is F1 from 100 to 450 K, S297 at 600 K and S420 from 750 to 900 K. The next is F2 at 300 K, 0.8 meV/atom higher, and S297 at 900 K, 0.4 meV/atom higher. Dashed lines are rough: S297, S420 and S374 owe much to soft modes, where the harmonic estimate is poor.

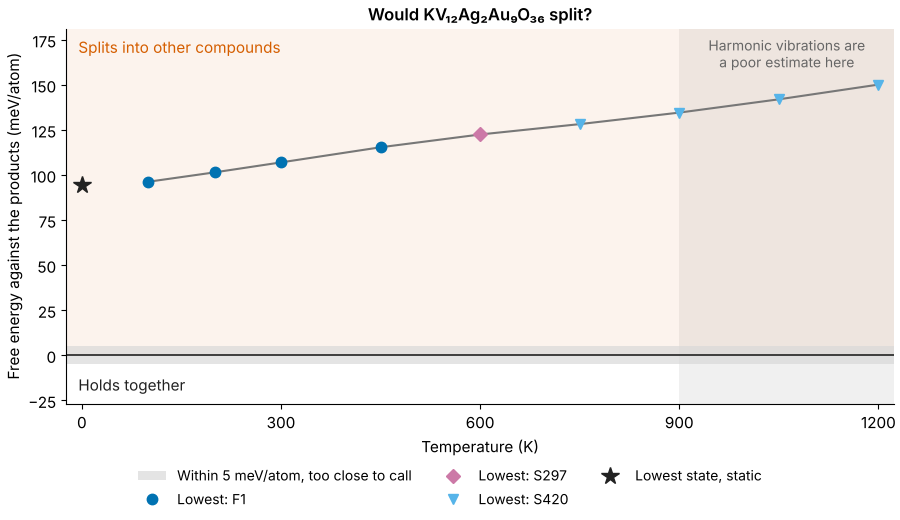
The free energy of the lowest polymorph against the lowest products at each temperature, in the learned potential with harmonic vibrations on both sides. It lies at +107.0 meV/atom at 300 K and +134.7 at 900 K. S297 and S420 owe much to soft modes, where the harmonic estimate is poor. The products are Au, K2V8O21, V2O5, V3AgO8 and O2 gas at 300 K, and Au, KV3O8, V12Ag5O32, V6AgO15 and O2 gas at 900 K. By 1200 K they are Au, K2V5O13, KV2AgO6, V6AgO15 and O2 gas. They form no solid solutions, and nothing is allowed to melt.
